# The electronic properties of each polymorph of MnAsTe4F

The nominal charges in MnAsTe4F are Mn +4, As +5, Te -2 and F -1. A search with a learned interatomic potential found its low states, of which a few were chosen to stand for the rest. The states were relaxed in DFT (VASP 6.6.1, r²SCAN+rVV10, PAW, a cutoff of 600 eV, no spin-orbit coupling and no U), keeping their symmetry. They were picked by the potential's energies, as the lowest states of the close polymorphs and of some unlike ones, so some low states are left out. The relaxations used a coarser k-mesh than the final energies and bands. Spins started parallel, so other magnetic orders weren't tried here. A structure is given by its space group, its conventional cell in Å and degrees, and one atom of each site, with its Wyckoff position and fractional coordinates. Wave vectors and meshes refer to the primitive cell that was calculated, which isn't always the one printed. An atom's neighbours are those within 1.2 times the distance of its nearest, with each distance scaled by the two atoms' covalent radii, and any within the sum of those radii.

The states, with their space group (at a looser tolerance than in the listed structures), their energy in meV per atom above the lowest in DFT and in the learned potential, their volume in Å³/atom, and their r²SCAN+rVV10 gap in eV:
S1 (an ordered state), P21/m: 0.0, 0.0, 26.61, metal, spin-polarised
S3 (an ordered state of polymorph S4), P1: +5.0, +5.4, 26.52, 0.19, spin-polarised
S2 (an ordered state of polymorph S4), P1: +5.3, +5.0, 26.55, 0.21, spin-polarised
S4 (an ordered state), Pm: +5.8, +5.5, 26.36, metal, spin-polarised
S5 (an ordered state), P1: +9.0, +8.5, 26.47, metal, spin-polarised
S6 (an ordered state), P1: +12.0, +9.7, 26.47, 0.05, spin-polarised
S10 (an ordered state), P21: +15.7, +15.9, 26.41, 0.06, spin-polarised
S7 (an ordered state), P1: +15.9, +13.6, 27.65, 0.20, spin-polarised
S20 (an ordered state of polymorph S10), P21/c: +18.5, +18.9, 26.19, metal, spin-polarised
S15 (an ordered state), P1: +19.4, +16.6, 26.62, 0.31, spin-polarised
S33 (an ordered state of polymorph S10), P1: +19.6, +20.2, 26.23, 0.18, spin-polarised
S49 (an ordered state), P1: +19.7, +22.1, 26.51, metal, spin-polarised
S26 (an ordered state), P1: +20.8, +19.7, 27.40, 0.39, spin-polarised
S32 (an ordered state), P1: +21.1, +20.1, 27.35, metal, spin-polarised
S40 (an ordered state), P1: +21.1, +21.3, 26.38, metal, spin-polarised
S38 (an ordered state), P1: +21.2, +21.2, 26.38, metal, spin-polarised
S22 (an ordered state of polymorph S26), P1: +21.9, +19.1, 27.30, 0.31, spin-polarised
S101 (an ordered state), P1: +25.4, +26.0, 26.67, metal, spin-polarised
DFT failed for 1 more state: 1 ran out of time.

The polymorphs in DFT, with the static energy of the lowest state calculated for each, in meV per atom above the lowest of all and then against the competing mixture:
S1: 0.0, +51.2
S4: +5.0, +56.2
S5: +9.0, +60.3
S6: +12.0, +63.2
S10: +15.7, +66.9
S7: +15.9, +67.2
S15: +19.4, +70.6
S49: +19.7, +70.9
S26: +20.8, +72.0
S40: +21.1, +72.3
S32: +21.1, +72.3
S38: +21.2, +72.4
S101: +25.4, +76.7
In static DFT MnAsTe4F lies 51.2 meV/atom above MnTe, Te3As2, Te and MnF2, which are DFT's lowest mixture of the solids that the potential put in a mixture at any temperature. With the potential's free energies shifted by DFT, the lowest polymorph with DFT and its free energy above the products in meV per atom are S1 at +50.4 at 100 K, S1 at +49.3 at 300 K, S1 at +48.5 at 450 K, S1 at +47.6 at 600 K and S1 at +45.8 at 900 K. On that basis, at 100, 300, 450, 600 and 900 K MnAsTe4F is unstable, and would split into MnF2, MnTe, Te and Te3As2.

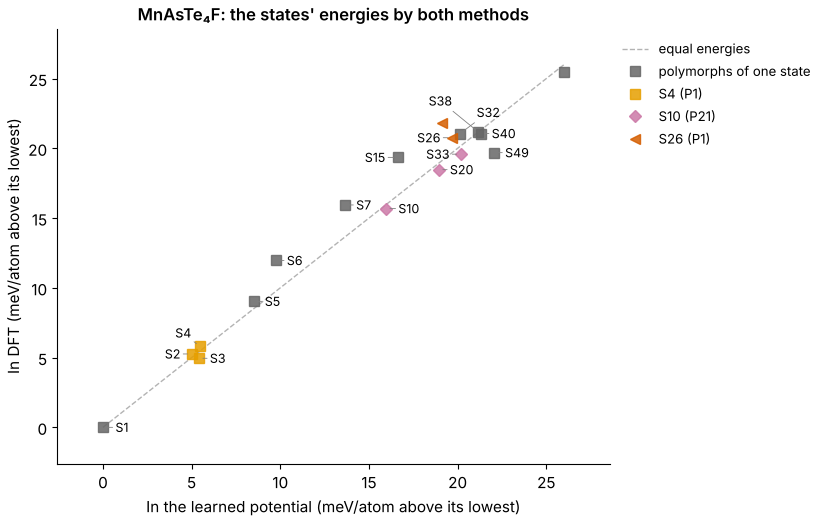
The static energies of the 18 states relaxed in r²SCAN+rVV10 against the learned potential's, by polymorph. Both put S1 lowest. After a common shift the two differ by 1.3 meV/atom, as a root mean square.

## Each polymorph's properties

The polymorphs' properties are for static structures, with no thermal expansion and no shift of the gap by vibrations.

Polymorph S1, which is taken as one ordered structure:
volume: 26.61 Å³/atom
share that is metallic: 1.00
r²SCAN+rVV10 gap: 0.000 eV
net moment: 0.712 μB/atom
density of states at the Fermi level: 0.074 per eV and atom

Polymorph S4 at 100 K, from its state S3 alone, its lowest in free energy:
volume: 26.52 Å³/atom
r²SCAN+rVV10 gap: 0.188 eV
r²SCAN+rVV10 direct gap: 0.352 eV
net moment: 0.714 μB/atom
mean inverse hole mass: 4.90 per electron mass
mean inverse electron mass: 3.22 per electron mass

Polymorph S4 at 200 K, from its state S3 alone, its lowest in free energy:
volume: 26.52 Å³/atom
r²SCAN+rVV10 gap: 0.188 eV
r²SCAN+rVV10 direct gap: 0.352 eV
net moment: 0.714 μB/atom
mean inverse hole mass: 4.90 per electron mass
mean inverse electron mass: 3.22 per electron mass

Polymorph S4 at 300 K, from its state S3 alone, its lowest in free energy:
volume: 26.52 Å³/atom
r²SCAN+rVV10 gap: 0.188 eV
r²SCAN+rVV10 direct gap: 0.352 eV
net moment: 0.714 μB/atom
mean inverse hole mass: 4.90 per electron mass
mean inverse electron mass: 3.22 per electron mass

Polymorph S4 at 450 K, from its state S3 alone, its lowest in free energy:
volume: 26.52 Å³/atom
r²SCAN+rVV10 gap: 0.188 eV
r²SCAN+rVV10 direct gap: 0.352 eV
net moment: 0.714 μB/atom
mean inverse hole mass: 4.90 per electron mass
mean inverse electron mass: 3.22 per electron mass

Polymorph S4 at 600 K, from its state S3 alone, its lowest in free energy:
volume: 26.52 Å³/atom
r²SCAN+rVV10 gap: 0.188 eV
r²SCAN+rVV10 direct gap: 0.352 eV
net moment: 0.714 μB/atom
mean inverse hole mass: 4.90 per electron mass
mean inverse electron mass: 3.22 per electron mass

Polymorph S4 at 750 K, from its state S3 alone, its lowest in free energy:
volume: 26.52 Å³/atom
r²SCAN+rVV10 gap: 0.188 eV
r²SCAN+rVV10 direct gap: 0.352 eV
net moment: 0.714 μB/atom
mean inverse hole mass: 4.90 per electron mass
mean inverse electron mass: 3.22 per electron mass

Polymorph S4 at 900 K, from its state S3 alone, its lowest in free energy:
volume: 26.52 Å³/atom
r²SCAN+rVV10 gap: 0.188 eV
r²SCAN+rVV10 direct gap: 0.352 eV
net moment: 0.714 μB/atom
mean inverse hole mass: 4.90 per electron mass
mean inverse electron mass: 3.22 per electron mass

Polymorph S4 at 1050 K, from its state S4 alone, its lowest in free energy:
volume: 26.36 Å³/atom
share that is metallic: 1.00
r²SCAN+rVV10 gap: 0.000 eV
net moment: 0.713 μB/atom
density of states at the Fermi level: 0.109 per eV and atom

Polymorph S4 at 1200 K, from its state S4 alone, its lowest in free energy:
volume: 26.36 Å³/atom
share that is metallic: 1.00
r²SCAN+rVV10 gap: 0.000 eV
net moment: 0.713 μB/atom
density of states at the Fermi level: 0.109 per eV and atom

Polymorph S4 at 1500 K, from its state S4 alone, its lowest in free energy:
volume: 26.36 Å³/atom
share that is metallic: 1.00
r²SCAN+rVV10 gap: 0.000 eV
net moment: 0.713 μB/atom
density of states at the Fermi level: 0.109 per eV and atom

Polymorph S4 at 1800 K, from its state S4 alone, its lowest in free energy:
volume: 26.36 Å³/atom
share that is metallic: 1.00
r²SCAN+rVV10 gap: 0.000 eV
net moment: 0.713 μB/atom
density of states at the Fermi level: 0.109 per eV and atom

Polymorph S5, which is taken as one ordered structure:
volume: 26.47 Å³/atom
share that is metallic: 1.00
r²SCAN+rVV10 gap: 0.000 eV
net moment: 0.712 μB/atom
density of states at the Fermi level: 0.098 per eV and atom

Polymorph S6, which is taken as one ordered structure:
volume: 26.47 Å³/atom
r²SCAN+rVV10 gap: 0.050 eV
r²SCAN+rVV10 direct gap: 0.238 eV
net moment: 0.714 μB/atom
mean inverse hole mass: 4.28 per electron mass
mean inverse electron mass: 2.13 per electron mass

Polymorph S10 at 100 K, from its state S10 alone, its lowest in free energy:
volume: 26.41 Å³/atom
r²SCAN+rVV10 gap: 0.057 eV
r²SCAN+rVV10 direct gap: 0.245 eV
net moment: 0.714 μB/atom
mean inverse hole mass: 3.77 per electron mass
mean inverse electron mass: 4.66 per electron mass

Polymorph S10 at 200 K, from its state S10 alone, its lowest in free energy:
volume: 26.41 Å³/atom
r²SCAN+rVV10 gap: 0.057 eV
r²SCAN+rVV10 direct gap: 0.245 eV
net moment: 0.714 μB/atom
mean inverse hole mass: 3.77 per electron mass
mean inverse electron mass: 4.66 per electron mass

Polymorph S10 at 300 K, from its state S10 alone, its lowest in free energy:
volume: 26.41 Å³/atom
r²SCAN+rVV10 gap: 0.057 eV
r²SCAN+rVV10 direct gap: 0.245 eV
net moment: 0.714 μB/atom
mean inverse hole mass: 3.77 per electron mass
mean inverse electron mass: 4.66 per electron mass

Polymorph S10 at 450 K, from its state S10 alone, its lowest in free energy:
volume: 26.41 Å³/atom
r²SCAN+rVV10 gap: 0.057 eV
r²SCAN+rVV10 direct gap: 0.245 eV
net moment: 0.714 μB/atom
mean inverse hole mass: 3.77 per electron mass
mean inverse electron mass: 4.66 per electron mass

Polymorph S10 at 600 K, from its state S10 alone, its lowest in free energy:
volume: 26.41 Å³/atom
r²SCAN+rVV10 gap: 0.057 eV
r²SCAN+rVV10 direct gap: 0.245 eV
net moment: 0.714 μB/atom
mean inverse hole mass: 3.77 per electron mass
mean inverse electron mass: 4.66 per electron mass

Polymorph S10 at 750 K, from its state S20 alone, its lowest in free energy:
volume: 26.19 Å³/atom
share that is metallic: 1.00
r²SCAN+rVV10 gap: 0.000 eV
net moment: 0.708 μB/atom
density of states at the Fermi level: 0.143 per eV and atom

Polymorph S10 at 900 K, from its state S20 alone, its lowest in free energy:
volume: 26.19 Å³/atom
share that is metallic: 1.00
r²SCAN+rVV10 gap: 0.000 eV
net moment: 0.708 μB/atom
density of states at the Fermi level: 0.143 per eV and atom

Polymorph S10 at 1050 K, from its state S20 alone, its lowest in free energy:
volume: 26.19 Å³/atom
share that is metallic: 1.00
r²SCAN+rVV10 gap: 0.000 eV
net moment: 0.708 μB/atom
density of states at the Fermi level: 0.143 per eV and atom

Polymorph S10 at 1200 K, from its state S20 alone, its lowest in free energy:
volume: 26.19 Å³/atom
share that is metallic: 1.00
r²SCAN+rVV10 gap: 0.000 eV
net moment: 0.708 μB/atom
density of states at the Fermi level: 0.143 per eV and atom

Polymorph S10 at 1500 K, from its state S20 alone, its lowest in free energy:
volume: 26.19 Å³/atom
share that is metallic: 1.00
r²SCAN+rVV10 gap: 0.000 eV
net moment: 0.708 μB/atom
density of states at the Fermi level: 0.143 per eV and atom

Polymorph S10 at 1800 K, from its state S20 alone, its lowest in free energy:
volume: 26.19 Å³/atom
share that is metallic: 1.00
r²SCAN+rVV10 gap: 0.000 eV
net moment: 0.708 μB/atom
density of states at the Fermi level: 0.143 per eV and atom

Polymorph S7, which is taken as one ordered structure:
volume: 27.65 Å³/atom
r²SCAN+rVV10 gap: 0.196 eV
r²SCAN+rVV10 direct gap: 0.530 eV
net moment: 0.714 μB/atom
mean inverse hole mass: 1.87 per electron mass
mean inverse electron mass: 6.30 per electron mass

Polymorph S15, which is taken as one ordered structure:
volume: 26.62 Å³/atom
r²SCAN+rVV10 gap: 0.311 eV
r²SCAN+rVV10 direct gap: 0.448 eV
net moment: 0.714 μB/atom
mean inverse hole mass: 0.54 per electron mass
mean inverse electron mass: 1.78 per electron mass

Polymorph S49, which is taken as one ordered structure:
volume: 26.51 Å³/atom
share that is metallic: 1.00
r²SCAN+rVV10 gap: 0.000 eV
net moment: 0.685 μB/atom
density of states at the Fermi level: 0.203 per eV and atom

Polymorph S26, which is taken as one ordered structure:
volume: 27.40 Å³/atom
r²SCAN+rVV10 gap: 0.388 eV
r²SCAN+rVV10 direct gap: 0.515 eV
net moment: 0.714 μB/atom
mean inverse hole mass: 1.69 per electron mass
mean inverse electron mass: 2.45 per electron mass

Polymorph S40, which is taken as one ordered structure:
volume: 26.38 Å³/atom
share that is metallic: 1.00
r²SCAN+rVV10 gap: 0.000 eV
net moment: 0.705 μB/atom
density of states at the Fermi level: 0.138 per eV and atom

Polymorph S32, which is taken as one ordered structure:
volume: 27.35 Å³/atom
share that is metallic: 1.00
r²SCAN+rVV10 gap: 0.000 eV
net moment: 0.707 μB/atom
density of states at the Fermi level: 0.103 per eV and atom

Polymorph S38, which is taken as one ordered structure:
volume: 26.38 Å³/atom
share that is metallic: 1.00
r²SCAN+rVV10 gap: 0.000 eV
net moment: 0.699 μB/atom
density of states at the Fermi level: 0.207 per eV and atom

Polymorph S101, which is taken as one ordered structure:
volume: 26.67 Å³/atom
share that is metallic: 1.00
r²SCAN+rVV10 gap: 0.000 eV
net moment: 0.684 μB/atom
density of states at the Fermi level: 0.199 per eV and atom

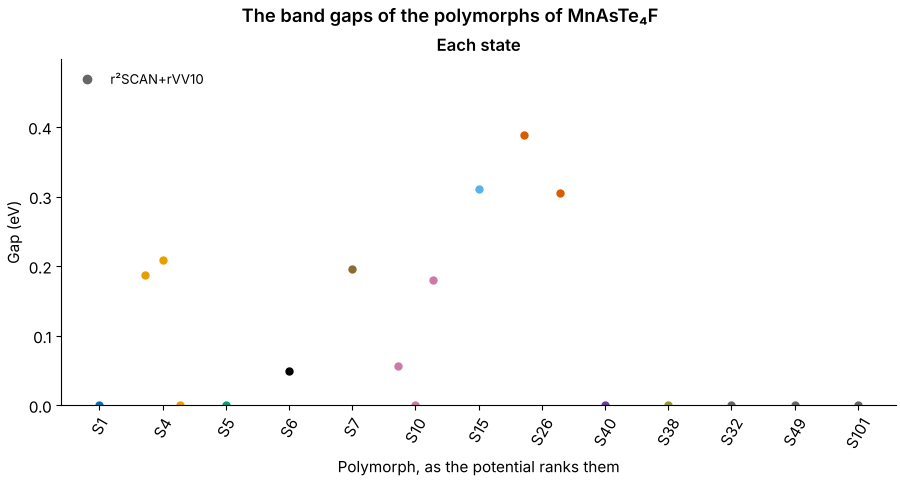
The gaps of each polymorph's states that have DFT (a metal counts as 0); in r²SCAN+rVV10 S1 has 0.00 eV.

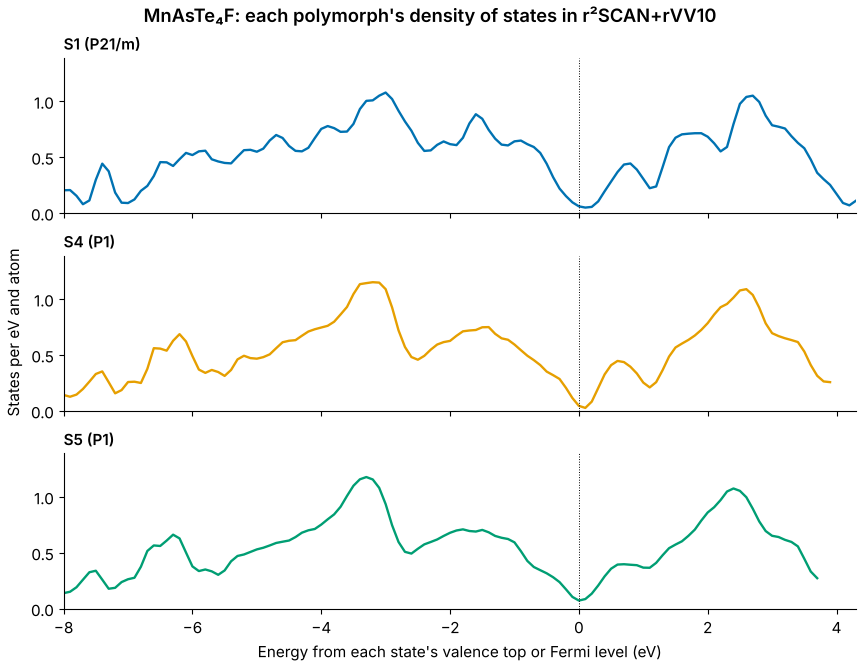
The density of states of S1, S4 and S5, the lowest 3 polymorphs in the potential at 300 K that have DFT. Each state's valence top or Fermi level is put at 0, and each is smeared by 0.1 eV.
